# The electronic properties of each polymorph of KRbTa3AuO9

The nominal charges in KRbTa3AuO9 are K +1, Rb +1, Ta +5, Au +1 and O -2. A search with a learned interatomic potential found its low states, of which a few were chosen to stand for the rest. The states were relaxed in DFT (VASP 6.6.1, r²SCAN+rVV10, PAW, a cutoff of 600 eV, no spin-orbit coupling and no U), keeping their symmetry. They were picked by the potential's energies, as the lowest states of the close polymorphs and of some unlike ones, with samples of the orderings, so some low states are left out. The relaxations used a coarser k-mesh than the final energies and bands. A structure is given by its space group, its conventional cell in Å and degrees, and one atom of each site, with its Wyckoff position and fractional coordinates. Wave vectors and meshes refer to the primitive cell that was calculated, which isn't always the one printed. An atom's neighbours are those within 1.2 times the distance of its nearest, with each distance scaled by the two atoms' covalent radii, and any within the sum of those radii.

The states, with their space group (at a looser tolerance than in the listed structures), their energy in meV per atom above the lowest in DFT and in the learned potential, their volume in Å³/atom, and their r²SCAN+rVV10 gap in eV:
F1-1 (one ordering of polymorph F1), P-1: 0.0, 0.0, 15.57, 2.44 (4.27 in the hybrid)
F1-8 (an ordering of polymorph F1), P1: +1.2, +0.8, 15.61, 2.45 (4.28 in the hybrid)
F1-32 (an ordering of polymorph F1), P-1: +2.8, +2.1, 15.67, 2.52 (4.35 in the hybrid)
S25 (an ordered state), P-1: +2.9, +3.1, 15.69, 3.67 (5.73 in the hybrid)
S45 (an ordered state), P-1: +4.2, +4.4, 15.67, 3.64 (5.67 in the hybrid)
S91 (an ordered state), P1: +5.9, +6.4, 15.63, 3.67 (5.72 in the hybrid)
S195 (an ordered state), P1: +9.3, +8.9, 15.67, 2.90 (4.77 in the hybrid)
F1-541 (an ordering of polymorph F1), P1: +10.4, +10.7, 15.58, 2.58 (4.46 in the hybrid)
S281 (an ordered state), P1: +12.0, +10.8, 15.75, 2.82 (4.71 in the hybrid)
S847 (an ordered state), P1: +15.9, +16.2, 15.97, 3.54 (5.47 in the hybrid)
S1445 (an ordered state), P1: +29.3, +39.2, 14.87, 0.87 (2.58 in the hybrid)
F1-SQS (a special quasirandom structure of polymorph F1), P1: +37.7, +37.2, 15.66, 2.69 (4.69 in the hybrid)
The hybrid's share of exact exchange is 1/ε∞. For S25, S847, S1445, F1-32, F1-541, F1-8, S45, S91, S195 and S281 it was taken from another low structure's ε∞. Any other ordering takes its framework's.

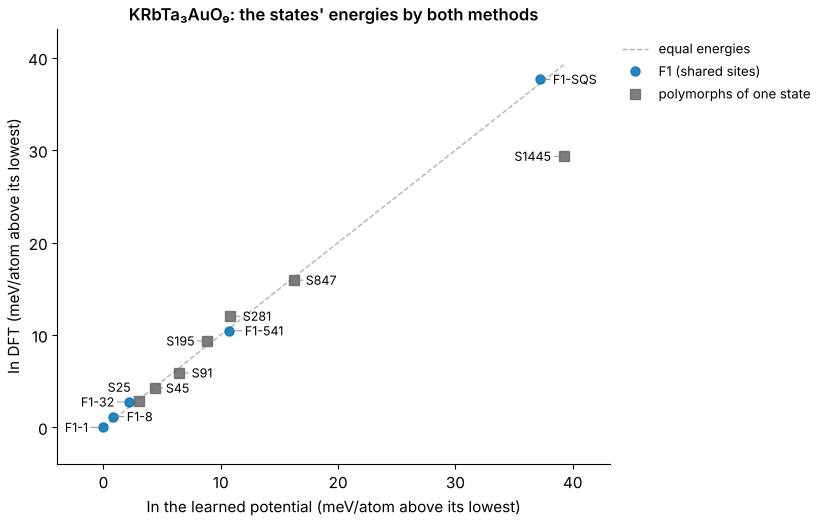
The static energies of the 12 states relaxed in r²SCAN+rVV10 against the learned potential's, by polymorph. Both put F1-1 lowest. After a common shift the two differ by 2.8 meV/atom, as a root mean square.

## Each polymorph's properties

Each polymorph has its own properties, averaged over its own orderings and no others. An ordering's share is the potential's, for all the orderings that it stands for, times the Boltzmann factor of what DFT changes in the energy of its cell. Where one ordering's DFT energy is rough, its polymorph keeps the potential's shares, and DFT moves no weight. An error of 1 meV per atom in a large cell is several kT, so DFT's shares can fall on one ordering by chance, and the average under the potential's own shares follows in brackets. The spread is that over the orderings. The polymorphs' properties are for static structures, with no thermal expansion and no shift of the gap by vibrations.

Polymorph F1 at 100 K: F1-1 100%. That is 1.0 effective orderings, and DFT moved 2.2% of the weight.
volume: 15.57 Å³/atom, spread 0.00 (15.57)
r²SCAN+rVV10 gap: 2.445 eV, spread 0.000 (2.445)
r²SCAN+rVV10 direct gap: 2.478 eV, spread 0.000 (2.478)
gap in the hybrid: 4.273 eV, spread 0.000 (4.273)
mean inverse hole mass: 0.18 per electron mass
mean inverse electron mass: 0.20 per electron mass, spread 0.00 (0.20)
framework's ε∞: 3.95

Polymorph F1 at 200 K: F1-1 91%, F1-8 9.1%. That is 1.2 effective orderings, and DFT moved 19% of the weight.
volume: 15.57 Å³/atom, spread 0.01 (15.58)
r²SCAN+rVV10 gap: 2.445 eV, spread 0.004 (2.447)
r²SCAN+rVV10 direct gap: 2.478 eV, spread 0.004 (2.481)
gap in the hybrid: 4.274 eV, spread 0.004 (4.276)
mean inverse hole mass: 0.18 per electron mass, spread 0.00 (0.18)
mean inverse electron mass: 0.20 per electron mass, spread 0.00 (0.20)
framework's ε∞: 3.95, over 91% of the weight

Polymorph F1 at 300 K: F1-1 68%, F1-8 28%, F1-32 3.9%. That is 1.9 effective orderings, and DFT moved 23% of the weight.
volume: 15.58 Å³/atom, spread 0.03 (15.60)
r²SCAN+rVV10 gap: 2.448 eV, spread 0.014 (2.453)
r²SCAN+rVV10 direct gap: 2.482 eV, spread 0.015 (2.488)
gap in the hybrid: 4.277 eV, spread 0.014 (4.283)
mean inverse hole mass: 0.18 per electron mass, spread 0.00 (0.18)
mean inverse electron mass: 0.20 per electron mass, spread 0.00 (0.20)
framework's ε∞: 3.95, over 68% of the weight

Polymorph F1 at 450 K: F1-8 43%, F1-1 39%, F1-32 18%. That is 2.7 effective orderings, and DFT moved 15% of the weight.
volume: 15.60 Å³/atom, spread 0.04 (15.62)
r²SCAN+rVV10 gap: 2.458 eV, spread 0.026 (2.466)
r²SCAN+rVV10 direct gap: 2.494 eV, spread 0.028 (2.502)
gap in the hybrid: 4.288 eV, spread 0.027 (4.296)
mean inverse hole mass: 0.18 per electron mass, spread 0.01 (0.18)
mean inverse electron mass: 0.20 per electron mass, spread 0.01 (0.20)
framework's ε∞: 3.95, over 39% of the weight

Polymorph F1 at 600 K: F1-8 44%, F1-32 33%, F1-1 23%. That is 2.8 effective orderings, and DFT moved 9.4% of the weight.
volume: 15.62 Å³/atom, spread 0.04 (15.63)
r²SCAN+rVV10 gap: 2.469 eV, spread 0.032 (2.476)
r²SCAN+rVV10 direct gap: 2.505 eV, spread 0.034 (2.512)
gap in the hybrid: 4.299 eV, spread 0.033 (4.306)
mean inverse hole mass: 0.18 per electron mass, spread 0.01 (0.19)
mean inverse electron mass: 0.20 per electron mass, spread 0.01 (0.20)
framework's ε∞: 3.95, over 23% of the weight

Polymorph F1 at 750 K: F1-32 44%, F1-8 40%, F1-1 16%. That is 2.6 effective orderings, and DFT moved 7.6% of the weight.
volume: 15.63 Å³/atom, spread 0.04 (15.64)
r²SCAN+rVV10 gap: 2.477 eV, spread 0.034 (2.482)
r²SCAN+rVV10 direct gap: 2.514 eV, spread 0.036 (2.519)
gap in the hybrid: 4.308 eV, spread 0.036 (4.313)
mean inverse hole mass: 0.19 per electron mass, spread 0.01 (0.19)
mean inverse electron mass: 0.20 per electron mass, spread 0.02 (0.19)
framework's ε∞: 3.95, over 16% of the weight

Polymorph F1 at 900 K: F1-32 52%, F1-8 36%, F1-1 11%, F1-541 1.2%. That is 2.5 effective orderings, and DFT moved 6.2% of the weight.
volume: 15.64 Å³/atom, spread 0.04 (15.64)
r²SCAN+rVV10 gap: 2.484 eV, spread 0.035 (2.487)
r²SCAN+rVV10 direct gap: 2.521 eV, spread 0.037 (2.525)
gap in the hybrid: 4.315 eV, spread 0.038 (4.318)
mean inverse hole mass: 0.19 per electron mass, spread 0.01 (0.19)
mean inverse electron mass: 0.20 per electron mass, spread 0.03 (0.19)
framework's ε∞: 3.95, over 11% of the weight

Polymorph F1 at 1050 K: F1-32 56%, F1-8 32%, F1-1 8.8%, F1-541 3.0%. That is 2.3 effective orderings, and DFT moved 5.4% of the weight.
volume: 15.64 Å³/atom, spread 0.04 (15.64)
r²SCAN+rVV10 gap: 2.489 eV, spread 0.036 (2.491)
r²SCAN+rVV10 direct gap: 2.526 eV, spread 0.037 (2.529)
gap in the hybrid: 4.321 eV, spread 0.042 (4.323)
mean inverse hole mass: 0.19 per electron mass, spread 0.01 (0.19)
mean inverse electron mass: 0.20 per electron mass, spread 0.05 (0.20)
framework's ε∞: 3.95, over 8.8% of the weight

Polymorph F1 at 1200 K: F1-32 59%, F1-8 28%, F1-1 7.0%, F1-541 5.9%. That is 2.3 effective orderings, and DFT moved 5.1% of the weight.
volume: 15.64 Å³/atom, spread 0.04 (15.64)
r²SCAN+rVV10 gap: 2.494 eV, spread 0.038 (2.495)
r²SCAN+rVV10 direct gap: 2.531 eV, spread 0.038 (2.532)
gap in the hybrid: 4.329 eV, spread 0.047 (4.328)
mean inverse hole mass: 0.18 per electron mass, spread 0.02 (0.19)
mean inverse electron mass: 0.21 per electron mass, spread 0.06 (0.20)
framework's ε∞: 3.95, over 7.0% of the weight

Polymorph F1 at 1500 K: F1-32 58%, F1-8 22%, F1-541 15%, F1-1 4.7%. That is 2.4 effective orderings, and DFT moved 5.3% of the weight.
volume: 15.64 Å³/atom, spread 0.04 (15.64)
r²SCAN+rVV10 gap: 2.506 eV, spread 0.041 (2.504)
r²SCAN+rVV10 direct gap: 2.541 eV, spread 0.039 (2.540)
gap in the hybrid: 4.345 eV, spread 0.059 (4.341)
mean inverse hole mass: 0.18 per electron mass, spread 0.03 (0.18)
mean inverse electron mass: 0.23 per electron mass, spread 0.09 (0.22)
framework's ε∞: 3.95, over 4.7% of the weight

Polymorph F1 at 1800 K: F1-32 52%, F1-541 27%, F1-8 18%, F1-1 3.3%. That is 2.6 effective orderings, and DFT moved 6.0% of the weight.
volume: 15.63 Å³/atom, spread 0.04 (15.64)
r²SCAN+rVV10 gap: 2.517 eV, spread 0.044 (2.514)
r²SCAN+rVV10 direct gap: 2.550 eV, spread 0.039 (2.548)
gap in the hybrid: 4.363 eV, spread 0.067 (4.357)
mean inverse hole mass: 0.17 per electron mass, spread 0.03 (0.18)
mean inverse electron mass: 0.26 per electron mass, spread 0.12 (0.24)
framework's ε∞: 3.95, over 3.3% of the weight

Polymorph S25, which is taken as one ordered structure:
volume: 15.69 Å³/atom
r²SCAN+rVV10 gap: 3.670 eV
r²SCAN+rVV10 direct gap: 3.677 eV
gap in the hybrid: 5.734 eV
mean inverse hole mass: 0.14 per electron mass
mean inverse electron mass: 0.20 per electron mass

Polymorph S45, which is taken as one ordered structure:
volume: 15.67 Å³/atom
r²SCAN+rVV10 gap: 3.640 eV
r²SCAN+rVV10 direct gap: 3.642 eV
gap in the hybrid: 5.671 eV
mean inverse hole mass: 0.22 per electron mass
mean inverse electron mass: 0.15 per electron mass

Polymorph S91, which is taken as one ordered structure:
volume: 15.63 Å³/atom
r²SCAN+rVV10 gap: 3.667 eV
r²SCAN+rVV10 direct gap: 3.678 eV
gap in the hybrid: 5.720 eV
mean inverse hole mass: 0.08 per electron mass
mean inverse electron mass: 0.25 per electron mass

Polymorph S195, which is taken as one ordered structure:
volume: 15.67 Å³/atom
r²SCAN+rVV10 gap: 2.896 eV
r²SCAN+rVV10 direct gap: 2.918 eV
gap in the hybrid: 4.770 eV
mean inverse hole mass: 0.12 per electron mass
mean inverse electron mass: 0.20 per electron mass

Polymorph S281, which is taken as one ordered structure:
volume: 15.75 Å³/atom
r²SCAN+rVV10 gap: 2.825 eV
r²SCAN+rVV10 direct gap: 2.828 eV
gap in the hybrid: 4.708 eV
mean inverse hole mass: 0.08 per electron mass
mean inverse electron mass: 0.18 per electron mass

Polymorph S847, which is taken as one ordered structure:
volume: 15.97 Å³/atom
r²SCAN+rVV10 gap: 3.543 eV
r²SCAN+rVV10 direct gap: 3.586 eV
gap in the hybrid: 5.467 eV
mean inverse hole mass: 0.14 per electron mass
mean inverse electron mass: 0.42 per electron mass

Polymorph S1445, which is taken as one ordered structure:
volume: 14.87 Å³/atom
r²SCAN+rVV10 gap: 0.865 eV
r²SCAN+rVV10 direct gap: 0.865 eV
gap in the hybrid: 2.580 eV
mean inverse hole mass: 0.06 per electron mass
mean inverse electron mass: 0.28 per electron mass

The average r²SCAN+rVV10 gap of polymorph F1 at 300 K, as each ordering's share times its value:
F1-1: 0.6781 × 2.445 = 1.6578
F1-8: 0.2825 × 2.447 = 0.6914
F1-32: 0.0394 × 2.515 = 0.0992
The sum is 2.4483 over shares of 1.0000, which gives 2.448 eV.

The average r²SCAN+rVV10 gap of polymorph F1 at 900 K, as each ordering's share times its value:
F1-32: 0.5179 × 2.515 = 1.3025
F1-8: 0.3556 × 2.447 = 0.8703
F1-1: 0.1144 × 2.445 = 0.2797
F1-541: 0.0120 × 2.575 = 0.0310
The sum is 2.4835 over shares of 1.0000, which gives 2.484 eV.

The mean density of states of polymorph F1 at 300 K, per eV and atom, every 0.2 eV from -8 eV, with each ordering's valence top or Fermi level at 0:
0.00 0.00 0.00 0.00 0.11 0.20 0.25 0.20 0.47 0.73 0.60 0.50 0.48 0.54 0.58 0.57 0.74 0.75 0.55 0.62 0.72 0.79 0.83 0.86 0.87 0.95 1.05 1.01 0.96 0.86 0.99 0.81 0.78 0.65 0.54 0.36 0.12 0.01 0.12 0.08 0.12 0.01 0.00 0.00 0.00 0.00 0.00 0.00 0.00 0.00 0.00 0.00 0.09 0.23 0.28 0.24 0.26 0.37 0.52 0.58 0.48 0.50 0.49 0.44 0.50 0.56 0.66 0.59 0.45 0.23 0.09 0.20 0.17 0.34 0.32 0.34 0.45 0.45 0.45 0.36

The mean density of states of polymorph F1 at 900 K, per eV and atom, every 0.2 eV from -8 eV, with each ordering's valence top or Fermi level at 0:
0.00 0.00 0.00 0.00 0.08 0.21 0.24 0.19 0.42 0.69 0.64 0.49 0.48 0.53 0.58 0.56 0.71 0.76 0.57 0.61 0.71 0.79 0.82 0.84 0.86 0.93 1.04 1.03 0.95 0.88 0.98 0.87 0.77 0.69 0.56 0.38 0.12 0.01 0.12 0.07 0.12 0.01 0.00 0.00 0.00 0.00 0.00 0.00 0.00 0.00 0.00 0.00 0.07 0.22 0.28 0.25 0.25 0.35 0.50 0.58 0.50 0.49 0.50 0.46 0.49 0.56 0.65 0.62 0.47 0.25 0.09 0.20 0.14 0.30 0.34 0.36 0.44 0.45 0.46 0.38

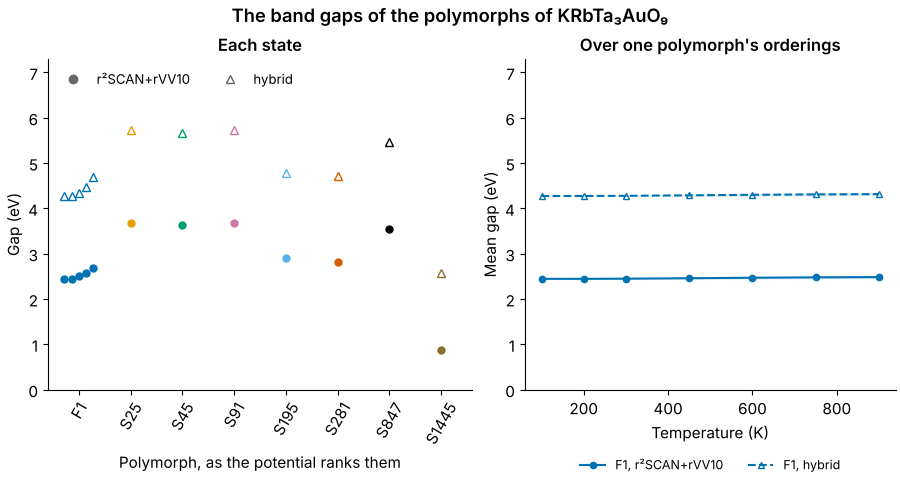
Left, the gaps of each polymorph's states that have DFT, with the hybrid's as triangles; in r²SCAN+rVV10 F1 has 2.44 to 2.69 eV, counting the cell that began quasirandom. Right, each polymorph with shared sites averaged over its own static orderings alone, with their spread shaded. In r²SCAN+rVV10 F1 has 2.45 eV at 300 K and 2.48 at 900 K.

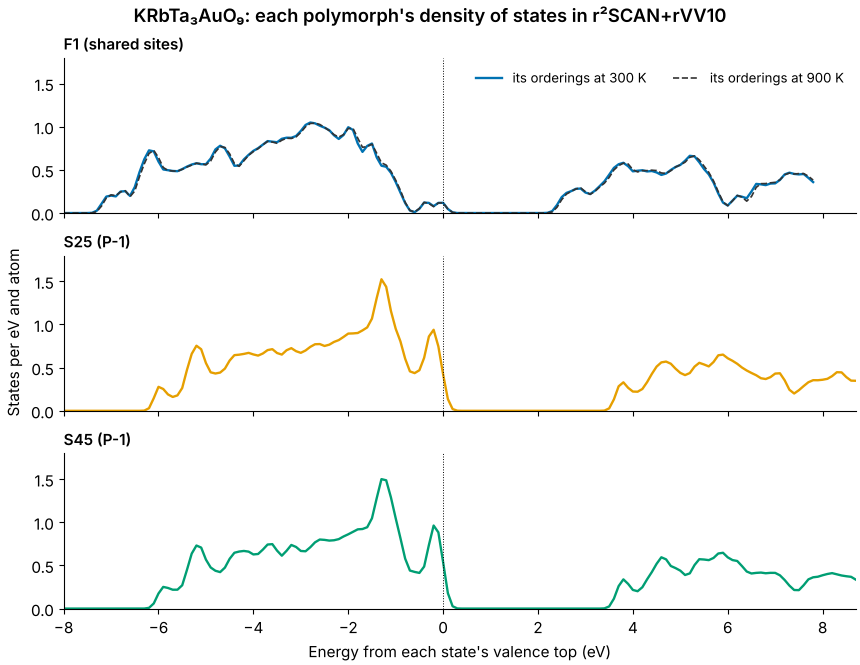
The density of states of F1, S25 and S45, the lowest 3 polymorphs in the potential at 300 K that have DFT. F1 is averaged over its own static orderings, as weighted at 300 and 900 K. Each state's valence top is put at 0, and each is smeared by 0.1 eV.
